# The vibrations of Y2Ti3Pb3H30

The nominal charges in Y2Ti3Pb3H30 are Y +3, Ti +4, Pb +4 and H -1. These are the harmonic vibrations of its low states, in a learned interatomic potential.

## S1, at 0.0 meV/atom

Harmonic phonons, in a supercell of 190 atoms: the mean frequency is 23.48 THz and the highest 131.62 THz.
This small supercell only interpolates most wave vectors, so imaginary modes in it are weak evidence of instability. They came out at q = (0.5, 0.5, 0), 3.40i THz (its cell is too large to follow); q = (0.5, 0.5, 0.5), 3.40i THz (its cell is too large to follow).
On the mesh, 1.1% of the modes came out below 0.3i THz. Imaginary modes count as real in what follows.
The zero-point energy is 145.9 meV/atom. The vibrational free energy is 105.8 meV/atom at 300 K and -113.0 at 900 K, with entropies of 2.85 and 5.30 k per atom.

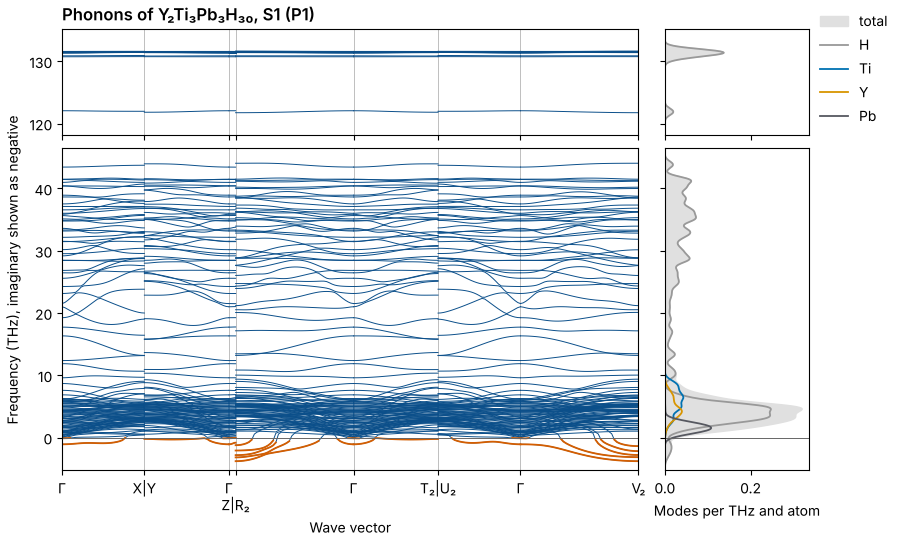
The phonon dispersion of S1, the lowest state, and its density of states by element, from finite displacements in a supercell of 1216 atoms in the learned potential, with no splitting of longitudinal and transverse optical modes at Γ (the frequency axis is broken). Branches fall to 3.80i THz, but the energy rises when the atoms are moved along the softest, so that may be a roughness of the potential, and is no sound sign of an instability. The top tenth of the frequency range, which ends near 131.6 THz, is 100% H by kinetic energy.

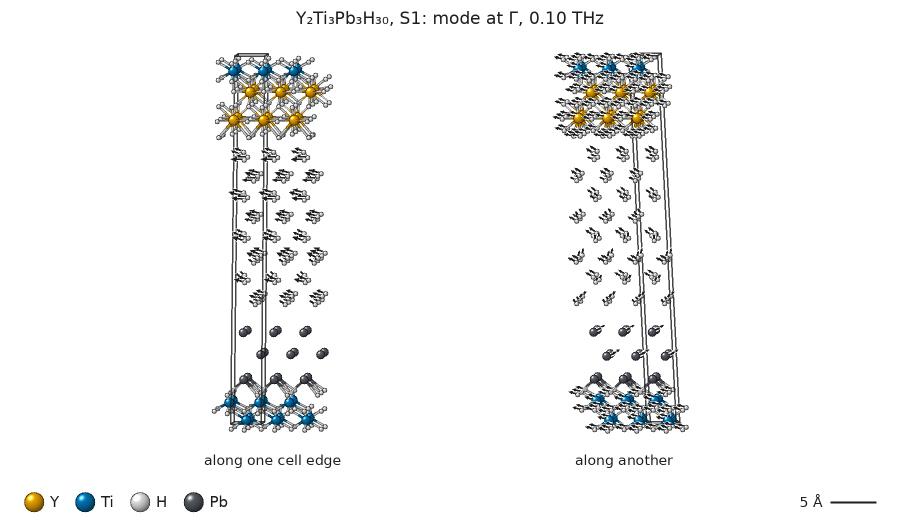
The lowest real optical mode at Γ, in S1: 0.10 THz (3 cm⁻¹). By kinetic energy it is 44% Pb, 28% Y and 22% Ti. The arrows give the atoms' displacements, much enlarged and seen along two edges of the cell. Those under 15% of the largest are left out.

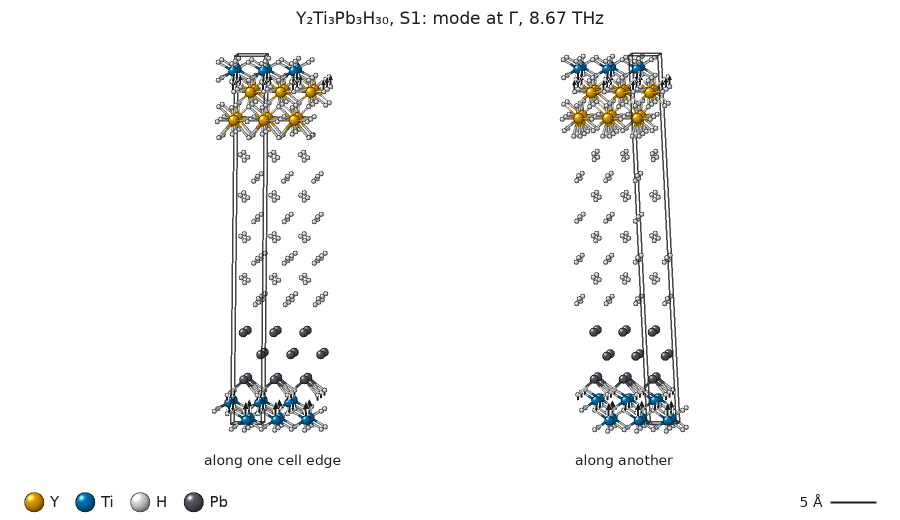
The mode at Γ in which Ti carries most of the motion, in S1: 8.67 THz (289 cm⁻¹). By kinetic energy it is 99% Ti. The arrows give the atoms' displacements, much enlarged and seen along two edges of the cell. Those under 15% of the largest are left out.

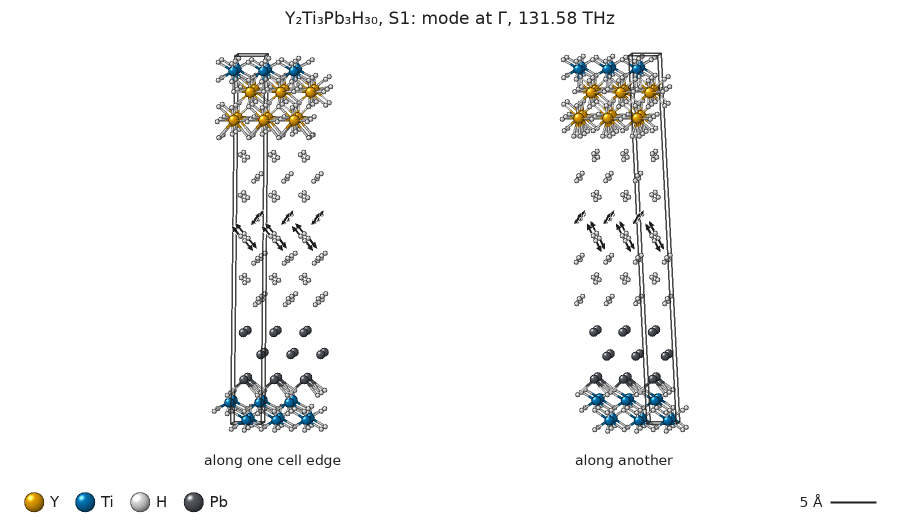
The highest mode at Γ, in S1: 131.58 THz (4389 cm⁻¹). By kinetic energy it is 100% H. The arrows give the atoms' displacements, much enlarged and seen along two edges of the cell. Those under 15% of the largest are left out.

## S2, at +0.1 meV/atom

Harmonic phonons, in a supercell of 190 atoms: the mean frequency is 23.57 THz and the highest 131.63 THz.
This small supercell only interpolates most wave vectors, so imaginary modes in it are weak evidence of instability. They came out at q = (0.5, 0.5, 0), 3.12i THz (its cell is too large to follow); q = (0.5, 0.5, 0.5), 3.12i THz (its cell is too large to follow).
On the mesh, 0.6% of the modes came out below 0.3i THz. Imaginary modes count as real in what follows.
The zero-point energy is 146.3 meV/atom. The vibrational free energy is 107.2 meV/atom at 300 K and -108.8 at 900 K, with entropies of 2.80 and 5.24 k per atom.

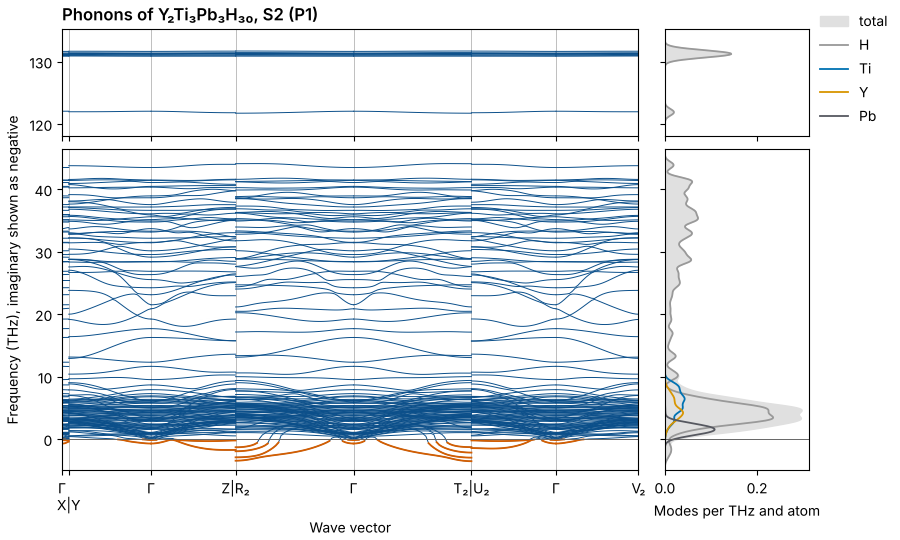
The phonon dispersion of S2, at +0.1 meV/atom, and its density of states by element, from finite displacements in a supercell of 1216 atoms in the learned potential, with no splitting of longitudinal and transverse optical modes at Γ (the frequency axis is broken). Branches fall to 3.54i THz, but the energy rises when the atoms are moved along the softest, so that may be a roughness of the potential, and is no sound sign of an instability. The top tenth of the frequency range, which ends near 131.7 THz, is 100% H by kinetic energy.

## S3, at +0.1 meV/atom

Harmonic phonons, in a supercell of 190 atoms: the mean frequency is 23.48 THz and the highest 131.61 THz.
This small supercell only interpolates most wave vectors, so imaginary modes in it are weak evidence of instability. They came out at q = (0.5, 0.5, 0), 3.21i THz (its cell is too large to follow); q = (0.5, 0.5, 0.5), 3.21i THz (its cell is too large to follow); q = (0, 0, 0.5), 0.40i THz (its cell is too large to follow); q = (0, 0, 0), 0.40i THz.
On the mesh, 0.8% of the modes came out below 0.3i THz. Imaginary modes count as real in what follows.
The zero-point energy is 145.8 meV/atom. The vibrational free energy is 105.4 meV/atom at 300 K and -114.1 at 900 K, with entropies of 2.86 and 5.31 k per atom.

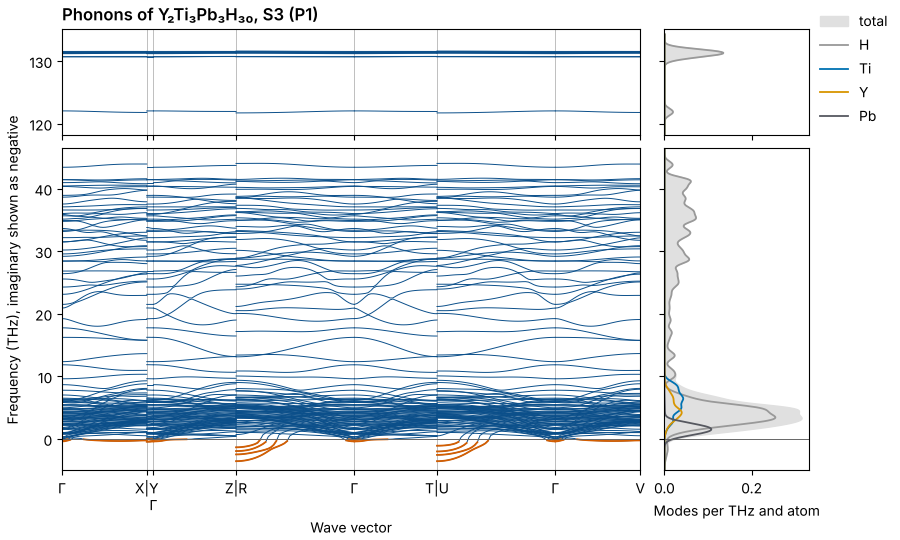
The phonon dispersion of S3, at +0.1 meV/atom, and its density of states by element, from finite displacements in a supercell of 1216 atoms in the learned potential, with no splitting of longitudinal and transverse optical modes at Γ (the frequency axis is broken). Branches fall to 3.56i THz, but the energy rises when the atoms are moved along the softest, so that may be a roughness of the potential, and is no sound sign of an instability. The top tenth of the frequency range, which ends near 131.6 THz, is 100% H by kinetic energy.
